# Infrared spectrum and reflectivity: Al5N3P2O12, polymorph S1

The nominal charges in Al5N3P2O12 are Al +3, N +5, P -3 and O -2.

## The lines

A vibration absorbs infrared light if it moves charge. Its dipole p is the sum over the atoms of the Born charge times the mass-weighted eigenvector over the root of the mass. The modes are from r²SCAN+rVV10 and the Born charges from r²SCAN, both in our DFT code. A line's strength, averaged over directions, is 974.88 |p|² in km/mol of cells, with p in e/√amu. For the strongest, at 1137 cm⁻¹ (A), that is 974.88 × 1.34064 = 1307.0 km/mol, or 653.5 for each of the cell's 2 formula units.

| cm⁻¹ | µm | Symmetry | Strength (km/mol per formula unit) | Share of all (%) | Share along x, y, z (%) | Kinetic energy and motion |
| --- | --- | --- | --- | --- | --- | --- |
| 56.7 | 176.2 | A | 1.11 | 0.0 | 33 65 2 | N 92%; shifts N₂ groups |
| 68.1 | 146.9 | A | 1.65 | 0.0 | 4 96 0 | N 78%, O 15%; shifts N₂ groups |
| 81.7 | 122.4 | A | 2.02 | 0.0 | 7 93 0 | N 53%, O 33% |
| 91.6 | 109.1 | A | 4.14 | 0.0 | 88 9 2 | O 64%, P 15% |
| 102.5 | 97.6 | A | 0.552 | 0.0 | 62 3 35 | N 41%, O 41% |
| 104.7 | 95.5 | A | 1.19 | 0.0 | 9 52 40 | O 51%, N 28%, Al 15% |
| 111.0 | 90.1 | A | 1.35 | 0.0 | 2 15 83 | O 51%, N 31% |
| 113.3 | 88.3 | A | 0.934 | 0.0 | 0 38 62 | N 45%, O 34% |
| 115.4 | 86.7 | A | 1.24 | 0.0 | 39 2 59 | N 55%, O 33% |
| 118.5 | 84.4 | A | 1.14 | 0.0 | 7 0 93 | O 49%, Al 23%, N 16% |
| 127.1 | 78.7 | A | 0.286 | 0.0 | 0 4 96 | N 70%, O 19% |
| 130.4 | 76.7 | A | 1.72 | 0.0 | 87 10 4 | O 53%, N 26% |
| 134.3 | 74.4 | A | 1.12 | 0.0 | 1 55 44 | N 48%, O 36% |
| 139.5 | 71.7 | A | 2.14 | 0.0 | 44 5 51 | N 64%, O 29% |
| 143.7 | 69.6 | A | 2.96 | 0.0 | 51 33 16 | N 62%, O 24% |
| 148.6 | 67.3 | A | 5.19 | 0.0 | 10 82 8 | O 47%, N 19%, P 19% |
| 151.8 | 65.9 | A | 1.16 | 0.0 | 11 19 71 | N 49%, O 38% |
| 158.5 | 63.1 | A | 8.05 | 0.1 | 11 89 0 | O 51%, N 27% |
| 160.6 | 62.3 | A | 20.4 | 0.1 | 2 80 19 | O 52%, N 17%, Al 17% |
| 166.8 | 59.9 | A | 3.99 | 0.0 | 0 81 19 | O 54%, N 21%, Al 18% |
| 174.1 | 57.4 | A | 1.59 | 0.0 | 70 29 1 | N 42%, O 37% |
| 176.6 | 56.6 | A | 12.2 | 0.1 | 2 59 39 | N 56%, O 24% |
| 182.2 | 54.9 | A | 1.16 | 0.0 | 43 44 13 | N 65%, O 20% |
| 184.1 | 54.3 | A | 3.12 | 0.0 | 6 34 61 | N 42%, O 40% |
| 187.2 | 53.4 | A | 1.99 | 0.0 | 0 83 17 | N 43%, O 34% |
| 192.0 | 52.1 | A | 6.65 | 0.0 | 13 41 46 | O 38%, N 31%, Al 25% |
| 197.5 | 50.6 | A | 0.378 | 0.0 | 0 100 0 | O 47%, N 31%, Al 16% |
| 199.8 | 50.1 | A | 45.0 | 0.3 | 2 76 22 | O 48%, Al 32% |
| 206.1 | 48.5 | A | 12.1 | 0.1 | 51 1 49 | O 65%, Al 17% |
| 210.7 | 47.5 | A | 27.0 | 0.2 | 3 84 13 | O 71%, Al 20% |
| 215.3 | 46.4 | A | 3.17 | 0.0 | 34 29 37 | O 47%, N 27%, Al 20% |
| 221.3 | 45.2 | A | 16.5 | 0.1 | 17 70 13 | O 45%, N 33%, Al 16% |
| 222.4 | 45.0 | A | 15.9 | 0.1 | 3 8 89 | O 61%, Al 21% |
| 234.7 | 42.6 | A | 48.9 | 0.4 | 2 87 10 | O 63%, Al 18% |
| 242.6 | 41.2 | A | 27.7 | 0.2 | 1 76 23 | O 76% |
| 245.6 | 40.7 | A | 1.46 | 0.0 | 31 1 69 | O 62%, Al 24% |
| 248.9 | 40.2 | A | 20.4 | 0.1 | 48 47 5 | O 53%, Al 31% |
| 254.5 | 39.3 | A | 7.09 | 0.1 | 33 62 4 | O 58%, Al 26% |
| 255.3 | 39.2 | A | 9.40 | 0.1 | 2 9 89 | O 65%, Al 23% |
| 263.3 | 38.0 | A | 12.9 | 0.1 | 9 3 89 | O 51%, Al 25% |
| 266.0 | 37.6 | A | 15.7 | 0.1 | 0 94 6 | O 44%, Al 38% |
| 278.7 | 35.9 | A | 52.1 | 0.4 | 5 74 21 | O 60%, Al 32% |
| 283.4 | 35.3 | A | 33.9 | 0.2 | 63 1 36 | O 53%, Al 36% |
| 284.2 | 35.2 | A | 13.1 | 0.1 | 17 81 1 | O 57%, Al 37% |
| 285.8 | 35.0 | A | 19.1 | 0.1 | 88 1 11 | O 53%, Al 35% |
| 299.1 | 33.4 | A | 66.5 | 0.5 | 2 33 65 | O 50%, Al 31% |
| 305.3 | 32.8 | A | 41.1 | 0.3 | 65 19 16 | O 61%, Al 28% |
| 309.2 | 32.3 | A | 20.4 | 0.1 | 21 75 4 | O 39%, Al 32%, N 26% |
| 314.0 | 31.8 | A | 26.9 | 0.2 | 0 25 75 | N 44%, O 36%, Al 19% |
| 324.0 | 30.9 | A | 16.9 | 0.1 | 69 1 29 | O 57%, Al 36% |
| 335.4 | 29.8 | A | 26.3 | 0.2 | 1 83 17 | O 65%, Al 29% |
| 343.8 | 29.1 | A | 89.1 | 0.7 | 10 64 26 | O 64%, Al 31% |
| 349.6 | 28.6 | A | 28.4 | 0.2 | 0 98 2 | O 55%, Al 36% |
| 353.7 | 28.3 | A | 44.5 | 0.3 | 95 5 0 | O 65%, Al 30% |
| 356.4 | 28.1 | A | 36.7 | 0.3 | 11 77 12 | O 56%, Al 41% |
| 369.3 | 27.1 | A | 128 | 0.9 | 7 31 62 | O 50%, Al 41% |
| 378.8 | 26.4 | A | 155 | 1.1 | 0 69 31 | O 71%, Al 23% |
| 381.0 | 26.2 | A | 80.9 | 0.6 | 1 68 31 | O 60%, Al 37% |
| 391.5 | 25.5 | A | 13.3 | 0.1 | 1 12 87 | O 76%, Al 19% |
| 396.9 | 25.2 | A | 12.7 | 0.1 | 22 40 39 | O 68%, Al 27% |
| 400.7 | 25.0 | A | 39.4 | 0.3 | 6 2 92 | O 50%, Al 42% |
| 410.9 | 24.3 | A | 41.8 | 0.3 | 41 5 55 | O 70%, Al 26% |
| 420.9 | 23.8 | A | 34.9 | 0.3 | 97 1 2 | O 58%, Al 34% |
| 426.6 | 23.4 | A | 21.4 | 0.2 | 10 83 7 | O 72%, Al 22% |
| 436.7 | 22.9 | A | 59.6 | 0.4 | 6 25 69 | O 67%, Al 24% |
| 438.4 | 22.8 | A | 204 | 1.5 | 22 59 18 | O 77%, Al 18% |
| 448.8 | 22.3 | A | 23.1 | 0.2 | 38 34 28 | O 72%, Al 24% |
| 450.9 | 22.2 | A | 252 | 1.8 | 96 0 4 | O 72%, Al 22% |
| 466.2 | 21.5 | A | 40.9 | 0.3 | 14 86 0 | O 60%, Al 32% |
| 468.1 | 21.4 | A | 98.7 | 0.7 | 94 6 0 | O 67%, Al 27% |
| 472.2 | 21.2 | A | 122 | 0.9 | 1 98 1 | O 58%, Al 36% |
| 487.2 | 20.5 | A | 78.5 | 0.6 | 0 37 63 | O 68%, Al 25% |
| 489.2 | 20.4 | A | 76.6 | 0.6 | 28 1 70 | O 66%, Al 24% |
| 504.1 | 19.8 | A | 102 | 0.7 | 0 2 97 | O 67%, Al 27% |
| 506.2 | 19.8 | A | 230 | 1.7 | 54 32 14 | O 59%, Al 31% |
| 517.9 | 19.3 | A | 76.8 | 0.6 | 6 40 54 | O 66%, Al 28% |
| 520.8 | 19.2 | A | 62.1 | 0.5 | 1 92 7 | O 60%, Al 21%, P 18% |
| 529.2 | 18.9 | A | 125 | 0.9 | 3 86 11 | O 46%, Al 46% |
| 538.3 | 18.6 | A | 110 | 0.8 | 93 6 1 | O 57%, Al 38% |
| 538.5 | 18.6 | A | 128 | 0.9 | 56 37 7 | O 48%, Al 39% |
| 554.0 | 18.1 | A | 156 | 1.1 | 47 48 5 | O 53%, Al 42%; stretches Al–O |
| 568.9 | 17.6 | A | 153 | 1.1 | 7 10 83 | O 66%, Al 27%; stretches Al–O |
| 569.8 | 17.6 | A | 65.7 | 0.5 | 90 2 8 | O 56%, Al 37% |
| 575.6 | 17.4 | A | 63.4 | 0.5 | 48 7 45 | Al 53%, O 41% |
| 581.5 | 17.2 | A | 55.0 | 0.4 | 1 2 97 | O 62%, Al 30%; stretches Al–O |
| 594.9 | 16.8 | A | 502 | 3.7 | 81 11 8 | Al 49%, O 46%; stretches Al–O |
| 602.1 | 16.6 | A | 203 | 1.5 | 42 6 52 | O 57%, Al 33%; stretches Al–O |
| 612.2 | 16.3 | A | 291 | 2.1 | 24 61 15 | O 53%, Al 42%; stretches Al–O |
| 631.3 | 15.8 | A | 93.3 | 0.7 | 68 25 7 | O 57%, Al 36%; stretches Al–O |
| 643.2 | 15.5 | A | 56.1 | 0.4 | 23 72 5 | Al 45%, O 42%; stretches Al–O |
| 656.9 | 15.2 | A | 95.6 | 0.7 | 31 0 69 | O 51%, Al 36%; stretches Al–O |
| 663.2 | 15.1 | A | 19.6 | 0.1 | 35 61 4 | O 45%, Al 38%, P 17%; stretches Al–O |
| 669.8 | 14.9 | A | 153 | 1.1 | 67 2 32 | O 52%, Al 35%; stretches Al–O |
| 675.8 | 14.8 | A | 261 | 1.9 | 56 10 34 | Al 47%, O 39%; stretches Al–O |
| 679.6 | 14.7 | A | 273 | 2.0 | 35 15 49 | O 53%, Al 36%; stretches Al–O |
| 683.4 | 14.6 | A | 216 | 1.6 | 5 13 82 | O 48%, Al 34%, P 18%; stretches Al–O |
| 692.4 | 14.4 | A | 140 | 1.0 | 19 31 50 | O 49%, Al 34%, P 17%; stretches Al–O |
| 699.4 | 14.3 | A | 28.0 | 0.2 | 4 84 12 | Al 46%, O 42%; stretches Al–O |
| 706.3 | 14.2 | A | 279 | 2.0 | 2 67 30 | O 61%, Al 31%; stretches Al–O |
| 709.0 | 14.1 | A | 17.1 | 0.1 | 40 0 60 | O 51%, Al 35%; stretches Al–O |
| 722.1 | 13.8 | A | 220 | 1.6 | 2 30 68 | O 58%, Al 32%; stretches Al–O |
| 741.2 | 13.5 | A | 354 | 2.6 | 0 95 5 | O 63%, Al 29%; stretches Al–O |
| 753.3 | 13.3 | A | 166 | 1.2 | 40 44 17 | O 48%, Al 34%, P 18%; stretches Al–O |
| 765.0 | 13.1 | A | 148 | 1.1 | 0 70 30 | O 52%, Al 32%, P 16%; stretches Al–O |
| 771.0 | 13.0 | A | 84.8 | 0.6 | 82 10 8 | O 64%, Al 27%; stretches Al–O |
| 838.4 | 11.9 | A | 277 | 2.0 | 3 32 65 | O 77%, Al 22%; stretches Al–O |
| 857.5 | 11.7 | A | 477 | 3.5 | 46 19 36 | O 78%, Al 20%; stretches Al–O |
| 860.6 | 11.6 | A | 272 | 2.0 | 10 86 4 | O 83%; stretches Al–O |
| 877.2 | 11.4 | A | 147 | 1.1 | 98 1 1 | O 76%, Al 23%; stretches Al–O |
| 897.5 | 11.1 | A | 287 | 2.1 | 0 1 99 | O 78%, Al 15%; stretches Al–O |
| 921.2 | 10.9 | A | 284 | 2.1 | 20 47 33 | O 71%, P 21%; stretches P–O out of phase |
| 944.5 | 10.6 | A | 20.1 | 0.1 | 55 1 43 | O 81%; stretches Al–O |
| 963.2 | 10.4 | A | 518 | 3.8 | 53 1 46 | O 78%, P 17%; stretches P–O out of phase |
| 1037.0 | 9.6 | A | 289 | 2.1 | 42 22 36 | O 76%, Al 20%; stretches Al–O |
| 1059.4 | 9.4 | A | 434 | 3.2 | 37 24 39 | O 77%, P 18%; stretches P–O |
| 1080.7 | 9.3 | A | 127 | 0.9 | 91 0 9 | O 83%; stretches P–O |
| 1082.7 | 9.2 | A | 16.7 | 0.1 | 10 8 82 | O 83%; stretches P–O |
| 1095.8 | 9.1 | A | 343 | 2.5 | 3 24 72 | O 69%, P 30%; stretches P–O out of phase |
| 1097.5 | 9.1 | A | 304 | 2.2 | 89 11 0 | O 78%, P 19%; stretches P–O |
| 1108.9 | 9.0 | A | 345 | 2.5 | 8 92 0 | O 72%, P 26%; stretches P–O out of phase |
| 1121.5 | 8.9 | A | 377 | 2.8 | 22 78 0 | O 73%, P 25%; stretches P–O out of phase |
| 1136.7 | 8.8 | A | 653 | 4.8 | 30 13 57 | O 69%, P 29%; stretches P–O out of phase |
| 1143.5 | 8.7 | A | 585 | 4.3 | 92 1 7 | O 65%, P 34%; stretches P–O out of phase |
| 1151.6 | 8.7 | A | 102 | 0.7 | 68 15 17 | O 70%, P 28%; stretches P–O out of phase |
| 1181.1 | 8.5 | A | 424 | 3.1 | 38 19 42 | O 72%, P 27%; stretches P–O out of phase |
| 1188.1 | 8.4 | A | 141 | 1.0 | 26 68 6 | O 63%, P 37%; stretches P–O out of phase |
| 2403.7 | 4.2 | A | 0.949 | 0.0 | 4 94 2 | N 100%; stretches N–N |
| 2403.9 | 4.2 | A | 0.519 | 0.0 | 4 13 83 | N 100%; stretches N–N |
| 2429.6 | 4.1 | A | 3.94 | 0.0 | 52 0 48 | N 100%; stretches N–N |

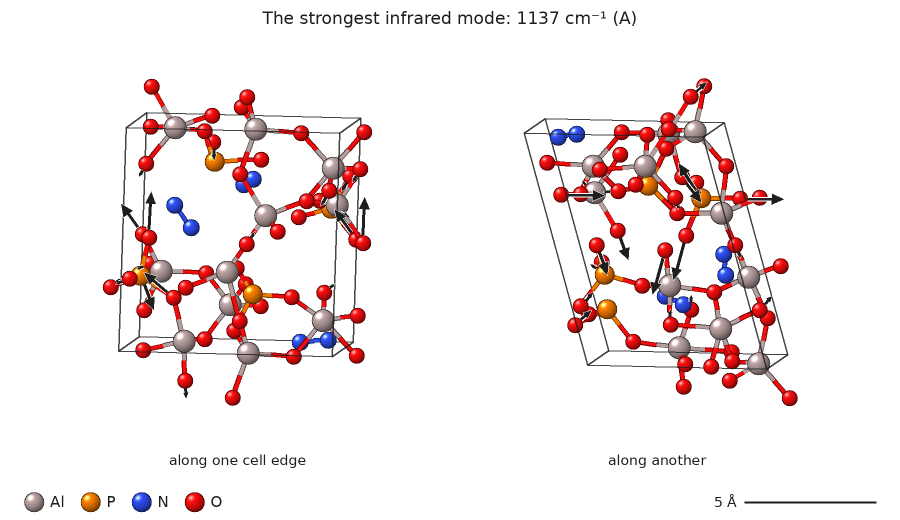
The strongest infrared mode of polymorph S1 of Al5N3P2O12, at 1137 cm⁻¹ (A). Its kinetic energy and motion: O 69%, P 29%; stretches P–O out of phase. The arrows give the atoms' displacements, much enlarged and seen along two edges of the cell. Those under 15% of the largest are left out.

## The spectrum

A line's oscillator tensor is S(αβ) = 4π(e²/4πε₀) p(α) p(β)/V, with e²/4πε₀ = 14.400 eV Å and V = 551.80 Å³, times 521.47² to put it in cm⁻². With ε∞, from the permittivity's run, in the last row:

| cm⁻¹ | S xx | yy | zz | yz | xz | xy |
| --- | --- | --- | --- | --- | --- | --- |
| 56.7 | 67 | 133 | 4 | -22 | -16 | 95 |
| 68.1 | 12 | 290 | 0 | 5 | 1 | 59 |
| 81.7 | 25 | 343 | 1 | -17 | -5 | 93 |
| 91.6 | 670 | 71 | 17 | -35 | 106 | -218 |
| 102.5 | 63 | 3 | 35 | -10 | 47 | -14 |
| 104.7 | 19 | 113 | 87 | -99 | 40 | -46 |
| 111.0 | 4 | 37 | 205 | 87 | 30 | 13 |
| 113.3 | 0 | 65 | 106 | -83 | 4 | -3 |
| 115.4 | 89 | 4 | 135 | 22 | -110 | -18 |
| 118.5 | 14 | 1 | 193 | -11 | 52 | -3 |
| 127.1 | 0 | 2 | 50 | 10 | -3 | -1 |
| 130.4 | 273 | 30 | 12 | 19 | -58 | -91 |
| 134.3 | 2 | 113 | 89 | -101 | -12 | 13 |
| 139.5 | 172 | 20 | 199 | 63 | -185 | -59 |
| 143.7 | 276 | 181 | 84 | -124 | -153 | 224 |
| 148.6 | 92 | 776 | 80 | 250 | 86 | 268 |
| 151.8 | 23 | 40 | 150 | 77 | -58 | -30 |
| 158.5 | 165 | 1305 | 2 | 52 | -19 | -464 |
| 160.6 | 56 | 2970 | 705 | 1447 | 199 | 409 |
| 166.8 | 1 | 590 | 140 | 287 | -9 | -19 |
| 174.1 | 203 | 85 | 2 | -12 | -18 | 132 |
| 176.6 | 46 | 1326 | 866 | -1072 | 200 | -248 |
| 182.2 | 92 | 94 | 27 | 50 | -50 | -93 |
| 184.1 | 34 | 191 | 345 | -257 | -108 | 80 |
| 187.2 | 2 | 302 | 60 | -135 | -10 | 22 |
| 192.0 | 154 | 504 | 560 | -531 | 293 | -278 |
| 197.5 | 0 | 69 | 0 | -3 | 0 | -2 |
| 199.8 | 128 | 6286 | 1812 | 3375 | 482 | 898 |
| 206.1 | 1124 | 14 | 1074 | -124 | 1099 | -127 |
| 210.7 | 154 | 4130 | 657 | 1647 | -318 | -798 |
| 215.3 | 196 | 168 | 216 | 190 | -206 | -181 |
| 221.3 | 512 | 2113 | 390 | 908 | 447 | 1040 |
| 222.4 | 101 | 224 | 2584 | 760 | -511 | -150 |
| 234.7 | 205 | 7824 | 918 | 2680 | 434 | 1268 |
| 242.6 | 43 | 3843 | 1176 | 2126 | -225 | -406 |
| 245.6 | 82 | 2 | 183 | -20 | -122 | 13 |
| 248.9 | 1794 | 1764 | 182 | -567 | -571 | 1779 |
| 254.5 | 432 | 810 | 55 | 211 | -154 | -591 |
| 255.3 | 36 | 148 | 1535 | -477 | -234 | 73 |
| 263.3 | 203 | 65 | 2088 | -368 | -650 | 115 |
| 266.0 | 0 | 2691 | 172 | -681 | 7 | -28 |
| 278.7 | 431 | 7104 | 2003 | 3772 | 929 | 1750 |
| 283.4 | 3930 | 41 | 2234 | 302 | -2963 | -401 |
| 284.2 | 417 | 1942 | 32 | 248 | -115 | -900 |
| 285.8 | 3062 | 46 | 388 | -134 | 1089 | -376 |
| 299.1 | 206 | 4041 | 7919 | -5657 | -1276 | 912 |
| 305.3 | 4856 | 1457 | 1213 | 1329 | 2427 | 2660 |
| 309.2 | 781 | 2795 | 149 | -645 | -341 | 1477 |
| 314.0 | 8 | 1214 | 3703 | -2120 | -173 | 99 |
| 324.0 | 2143 | 46 | 904 | -204 | -1391 | 314 |
| 335.4 | 30 | 3983 | 793 | -1777 | 153 | -344 |
| 343.8 | 1570 | 10421 | 4313 | -6705 | 2602 | -4045 |
| 349.6 | 4 | 5079 | 120 | -780 | -21 | 137 |
| 353.7 | 7737 | 387 | 17 | 82 | 365 | 1730 |
| 356.4 | 742 | 5178 | 799 | 2034 | -770 | -1960 |
| 369.3 | 1741 | 7141 | 14475 | -10167 | -5020 | 3526 |
| 378.8 | 126 | 19546 | 8664 | -13013 | -1043 | 1567 |
| 381.0 | 115 | 10078 | 4616 | -6821 | -729 | 1077 |
| 391.5 | 16 | 292 | 2134 | -789 | 185 | -68 |
| 396.9 | 508 | 918 | 894 | 906 | 674 | 683 |
| 400.7 | 449 | 111 | 6651 | -861 | 1728 | -224 |
| 410.9 | 3128 | 350 | 4174 | 1208 | 3613 | 1046 |
| 420.9 | 6180 | 77 | 135 | 102 | 913 | 689 |
| 426.6 | 379 | 3252 | 279 | 953 | 325 | 1110 |
| 436.7 | 636 | 2768 | 7491 | -4554 | -2182 | 1327 |
| 438.4 | 8342 | 22181 | 6841 | -12318 | 7554 | -13603 |
| 448.8 | 1611 | 1443 | 1172 | -1301 | -1374 | 1525 |
| 450.9 | 44067 | 126 | 1863 | 484 | 9061 | 2352 |
| 466.2 | 1028 | 6447 | 0 | -1 | 1 | -2575 |
| 468.1 | 16954 | 1104 | 3 | -56 | 219 | -4327 |
| 472.2 | 259 | 21891 | 134 | 1712 | -186 | -2383 |
| 487.2 | 9 | 5317 | 9033 | 6930 | 284 | 218 |
| 489.2 | 3951 | 209 | 9860 | -1435 | 6241 | -908 |
| 504.1 | 55 | 435 | 18202 | 2813 | -999 | -154 |
| 506.2 | 22749 | 13349 | 5966 | -8924 | -11650 | 17427 |
| 517.9 | 813 | 5626 | 7619 | -6547 | 2489 | -2139 |
| 520.8 | 159 | 10404 | 807 | -2897 | 359 | -1288 |
| 529.2 | 759 | 19645 | 2401 | -6868 | 1350 | -3862 |
| 538.3 | 18699 | 1204 | 204 | 496 | -1955 | -4745 |
| 538.5 | 13073 | 8678 | 1687 | 3826 | 4696 | 10651 |
| 554.0 | 13496 | 13635 | 1412 | -4387 | -4365 | 13566 |
| 568.9 | 2073 | 2793 | 23041 | -8021 | 6911 | -2406 |
| 569.8 | 10825 | 199 | 994 | 444 | -3279 | -1467 |
| 575.6 | 5515 | 838 | 5254 | 2099 | -5383 | -2150 |
| 581.5 | 141 | 156 | 9765 | -1234 | 1172 | -148 |
| 594.9 | 74855 | 9678 | 7316 | 8414 | -23401 | -26915 |
| 602.1 | 15501 | 2348 | 19317 | -6734 | -17304 | 6033 |
| 612.2 | 12813 | 32575 | 7877 | 16019 | 10047 | 20430 |
| 631.3 | 11690 | 4228 | 1148 | -2203 | -3663 | 7030 |
| 643.2 | 2349 | 7384 | 537 | -1991 | -1123 | 4164 |
| 656.9 | 5388 | 0 | 12098 | -43 | 8074 | -29 |
| 663.2 | 1247 | 2193 | 137 | 548 | -413 | -1654 |
| 669.8 | 18636 | 500 | 8869 | -2105 | -12856 | 3052 |
| 675.8 | 26868 | 4622 | 16221 | -8659 | 20876 | -11144 |
| 679.6 | 17739 | 7605 | 24687 | 13702 | 20927 | 11615 |
| 683.4 | 1787 | 5245 | 32541 | 13065 | -7627 | -3062 |
| 692.4 | 4859 | 7877 | 12862 | -10065 | 7906 | -6187 |
| 699.4 | 207 | 4294 | 618 | 1629 | 358 | 943 |
| 706.3 | 1172 | 34286 | 15555 | -23094 | 4269 | -6338 |
| 709.0 | 1248 | 8 | 1870 | 119 | 1527 | 97 |
| 722.1 | 813 | 12126 | 27301 | 18195 | 4711 | 3140 |
| 741.2 | 98 | 61708 | 3010 | 13630 | -543 | -2460 |
| 753.3 | 12048 | 13298 | 5027 | 8176 | -7782 | -12658 |
| 765.0 | 41 | 18961 | 8016 | -12328 | 571 | -878 |
| 771.0 | 12735 | 1602 | 1174 | -1371 | 3866 | -4517 |
| 838.4 | 1615 | 16145 | 32923 | 23055 | -7291 | -5106 |
| 857.5 | 39867 | 16405 | 31012 | 22555 | -35161 | -25573 |
| 860.6 | 5173 | 42826 | 1821 | -8831 | -3069 | 14885 |
| 877.2 | 26335 | 145 | 329 | 219 | -2943 | -1956 |
| 897.5 | 14 | 492 | 51911 | -5054 | -846 | 82 |
| 921.2 | 10309 | 24436 | 17205 | 20504 | -13318 | -15872 |
| 944.5 | 2039 | 45 | 1590 | -269 | 1801 | -304 |
| 963.2 | 50285 | 987 | 43564 | 6557 | 46804 | 7045 |
| 1037.0 | 22170 | 11598 | 19040 | 14860 | 20545 | 16035 |
| 1059.4 | 29066 | 19068 | 31297 | -24429 | -30161 | 23542 |
| 1080.7 | 21070 | 5 | 2185 | -107 | -6786 | 333 |
| 1082.7 | 313 | 236 | 2511 | -770 | -887 | 272 |
| 1095.8 | 1916 | 15377 | 45519 | 26456 | -9339 | -5428 |
| 1097.5 | 49721 | 5895 | 2 | -96 | 279 | -17120 |
| 1108.9 | 5190 | 57857 | 120 | 2631 | -788 | -17328 |
| 1121.5 | 15210 | 53557 | 214 | -3389 | -1806 | 28541 |
| 1136.7 | 35819 | 15789 | 67943 | -32753 | 49332 | -23781 |
| 1143.5 | 98999 | 912 | 7166 | 2556 | 26636 | 9501 |
| 1151.6 | 12785 | 2737 | 3172 | 2946 | 6368 | 5915 |
| 1181.1 | 29642 | 15070 | 32925 | -22275 | -31240 | 21136 |
| 1188.1 | 6822 | 17432 | 1510 | -5130 | -3209 | 10905 |
| 2403.7 | 7 | 163 | 4 | 25 | -5 | -33 |
| 2403.9 | 4 | 13 | 78 | -32 | -17 | 7 |
| 2429.6 | 376 | 0 | 344 | -4 | 360 | -4 |
| ε∞ | 2.484 | 2.492 | 2.456 | -0.034 | 0.015 | 0.015 |

Each line is a damped oscillator, which adds S/(ω₀² − ω² − iγω) to ε∞. A harmonic calculation gives no γ, so for drawing and tabulating the curves it is set to 3 cm⁻¹ plus 2% of ω₀, which is a setting and not a result. The peaks' heights rest on that, and their areas don't. With the complex index N = √ε, the reflectivity at normal incidence is |(N − 1)/(N + 1)|² and the absorption coefficient is 4πω Im N, with ω in cm⁻¹. Where a line is strong enough for its longitudinal frequency to lie well above it compared with the damping, the real part of the permittivity along its polarisation is negative over much of the range between the two, so light of that polarisation is strongly reflected there (a reststrahlen band), with a peak reflectivity that depends on the assumed damping. The permittivity has off-diagonal entries, which mix the polarisations, so these curves from its diagonal are approximate.

| cm⁻¹ | ε xx (real, imaginary) | ε yy (real, imaginary) | ε zz (real, imaginary) | Reflectivity along x, y, z (%) | Mean absorption (cm⁻¹) |
| --- | --- | --- | --- | --- | --- |
| 40 | 4.82, 0.01 | 5.81, 0.03 | 4.76, 0.01 | 14.0 17.1 13.8 | 1.83 |
| 80 | 5.09, 0.13 | 6.06, 0.67 | 4.92, 0.03 | 14.9 18.0 14.3 | 57.2 |
| 120 | 4.75, 0.12 | 6.12, 0.13 | 4.66, 0.39 | 13.8 18.0 13.6 | 73.1 |
| 160 | 4.73, 0.27 | 6.46, 4.28 | 5.30, 0.84 | 13.7 24.3 15.9 | 701 |
| 200 | 5.32, 0.39 | 6.08, 5.11 | 5.30, 1.74 | 15.7 25.6 17.0 | 1191 |
| 240 | 5.44, 0.35 | 4.05, 3.37 | 4.93, 0.92 | 16.0 18.4 14.9 | 1067 |
| 280 | 6.61, 1.87 | 4.18, 3.58 | 5.37, 1.77 | 20.5 19.3 17.3 | 1817 |
| 320 | 4.83, 0.80 | 4.82, 0.94 | 3.87, 1.06 | 14.4 14.5 11.6 | 887 |
| 360 | 4.04, 1.29 | 4.40, 2.66 | 6.23, 1.57 | 12.6 16.9 19.2 | 1867 |
| 400 | 6.22, 0.73 | 2.38, 1.06 | 3.35, 2.46 | 18.5 6.6 14.2 | 1876 |
| 440 | 8.11, 4.04 | 2.82, 5.02 | 2.98, 2.77 | 26.4 24.0 14.9 | 4867 |
| 480 | 2.86, 1.65 | 1.95, 2.54 | 5.79, 1.65 | 10.1 13.4 18.2 | 3216 |
| 520 | 4.12, 1.74 | 3.61, 4.04 | 2.21, 2.16 | 13.8 20.3 11.3 | 4428 |
| 560 | 3.78, 2.71 | 1.34, 1.76 | 5.21, 1.86 | 15.8 9.3 17.0 | 4038 |
| 600 | -0.56, 8.17 | 3.52, 2.27 | 2.97, 3.36 | 40.4 13.9 17.4 | 8900 |
| 640 | 1.27, 1.65 | 2.35, 1.40 | 3.92, 0.99 | 8.7 7.9 11.6 | 3554 |
| 680 | -0.37, 4.73 | 3.76, 2.32 | 3.20, 6.94 | 32.0 14.5 30.0 | 10437 |
| 720 | 1.01, 0.58 | 2.56, 2.80 | 0.82, 3.06 | 1.9 14.7 19.2 | 6482 |
| 760 | 1.78, 1.13 | -0.10, 2.82 | 1.36, 1.11 | 5.4 24.2 5.0 | 6553 |
| 800 | 2.14, 0.32 | 1.27, 0.49 | 2.38, 0.40 | 3.8 1.4 4.9 | 1517 |
| 840 | 3.59, 0.95 | 2.63, 1.82 | 2.91, 2.61 | 10.5 10.3 14.1 | 5240 |
| 880 | 1.26, 1.96 | 0.42, 0.91 | 2.49, 1.33 | 10.9 8.6 8.0 | 6206 |
| 920 | 2.39, 0.91 | 1.47, 1.42 | 1.24, 1.64 | 6.1 6.9 8.7 | 5637 |
| 960 | 2.83, 2.40 | 1.59, 0.26 | 1.99, 2.16 | 13.1 1.6 11.3 | 5860 |
| 1000 | 2.33, 0.48 | 2.25, 0.21 | 1.72, 0.43 | 4.8 4.1 2.4 | 1641 |
| 1040 | 3.12, 1.50 | 2.74, 0.86 | 2.43, 1.31 | 10.3 7.2 7.7 | 4693 |
| 1080 | 3.18, 2.14 | 3.15, 1.09 | 2.28, 1.38 | 12.7 9.2 7.6 | 5940 |
| 1120 | 2.74, 2.58 | 0.93, 3.51 | 2.05, 1.46 | 13.8 21.1 7.5 | 11077 |
| 1160 | -0.88, 2.36 | 0.69, 0.80 | 0.53, 1.13 | 32.1 4.8 8.8 | 11338 |
| 1200 | -0.27, 0.75 | 0.53, 0.61 | 0.41, 0.54 | 27.3 5.0 6.4 | 7397 |
| 1240 | 0.66, 0.19 | 1.13, 0.13 | 1.05, 0.13 | 1.4 0.2 0.1 | 1262 |
| 1280 | 1.08, 0.10 | 1.41, 0.06 | 1.35, 0.07 | 0.1 0.8 0.6 | 550 |
| 1320 | 1.33, 0.06 | 1.59, 0.04 | 1.53, 0.04 | 0.5 1.3 1.1 | 330 |
| 1360 | 1.50, 0.04 | 1.71, 0.03 | 1.65, 0.03 | 1.0 1.8 1.6 | 228 |
| 1400 | 1.62, 0.03 | 1.79, 0.02 | 1.75, 0.02 | 1.5 2.1 1.9 | 171 |
| 1440 | 1.72, 0.02 | 1.87, 0.02 | 1.82, 0.02 | 1.8 2.4 2.2 | 135 |
| 1480 | 1.80, 0.02 | 1.92, 0.01 | 1.88, 0.01 | 2.1 2.6 2.4 | 110 |
| 1520 | 1.86, 0.02 | 1.97, 0.01 | 1.93, 0.01 | 2.4 2.8 2.6 | 92.5 |
| 1560 | 1.91, 0.01 | 2.01, 0.01 | 1.97, 0.01 | 2.6 3.0 2.8 | 79.2 |
| 1600 | 1.96, 0.01 | 2.05, 0.01 | 2.01, 0.01 | 2.8 3.1 3.0 | 68.9 |
| 1640 | 2.00, 0.01 | 2.08, 0.01 | 2.04, 0.01 | 2.9 3.3 3.1 | 60.7 |
| 1680 | 2.03, 0.01 | 2.11, 0.01 | 2.07, 0.01 | 3.1 3.4 3.2 | 54.1 |
| 1720 | 2.06, 0.01 | 2.13, 0.01 | 2.09, 0.01 | 3.2 3.5 3.3 | 48.6 |
| 1760 | 2.09, 0.01 | 2.15, 0.01 | 2.12, 0.01 | 3.3 3.6 3.4 | 44.1 |
| 1800 | 2.11, 0.01 | 2.17, 0.00 | 2.14, 0.00 | 3.4 3.7 3.5 | 40.2 |
| 1840 | 2.13, 0.01 | 2.19, 0.00 | 2.15, 0.00 | 3.5 3.7 3.6 | 36.8 |
| 1880 | 2.15, 0.00 | 2.21, 0.00 | 2.17, 0.00 | 3.6 3.8 3.7 | 33.9 |
| 1920 | 2.17, 0.00 | 2.22, 0.00 | 2.19, 0.00 | 3.7 3.9 3.7 | 31.4 |
| 1960 | 2.19, 0.00 | 2.24, 0.00 | 2.20, 0.00 | 3.7 3.9 3.8 | 29.2 |
| 2000 | 2.20, 0.00 | 2.25, 0.00 | 2.21, 0.00 | 3.8 4.0 3.8 | 27.2 |
| 2040 | 2.22, 0.00 | 2.26, 0.00 | 2.22, 0.00 | 3.9 4.0 3.9 | 25.5 |
| 2080 | 2.23, 0.00 | 2.27, 0.00 | 2.23, 0.00 | 3.9 4.1 3.9 | 24.0 |
| 2120 | 2.24, 0.00 | 2.28, 0.00 | 2.24, 0.00 | 4.0 4.1 4.0 | 22.6 |
| 2160 | 2.25, 0.00 | 2.29, 0.00 | 2.25, 0.00 | 4.0 4.2 4.0 | 21.4 |
| 2200 | 2.26, 0.00 | 2.30, 0.00 | 2.26, 0.00 | 4.1 4.2 4.1 | 20.3 |
| 2240 | 2.27, 0.00 | 2.31, 0.00 | 2.27, 0.00 | 4.1 4.2 4.1 | 19.4 |
| 2280 | 2.28, 0.00 | 2.31, 0.00 | 2.28, 0.00 | 4.1 4.3 4.1 | 18.7 |
| 2320 | 2.29, 0.00 | 2.32, 0.00 | 2.29, 0.00 | 4.2 4.3 4.2 | 18.6 |
| 2360 | 2.30, 0.00 | 2.33, 0.00 | 2.29, 0.00 | 4.2 4.3 4.2 | 20.3 |
| 2400 | 2.30, 0.00 | 2.33, 0.00 | 2.30, 0.00 | 4.2 4.4 4.2 | 30.8 |
| 2440 | 2.31, 0.00 | 2.34, 0.00 | 2.30, 0.00 | 4.3 4.4 4.2 | 33.7 |
| 2480 | 2.32, 0.00 | 2.34, 0.00 | 2.31, 0.00 | 4.3 4.4 4.2 | 18.9 |
| 2520 | 2.32, 0.00 | 2.35, 0.00 | 2.31, 0.00 | 4.3 4.4 4.3 | 15.3 |
| 2560 | 2.33, 0.00 | 2.35, 0.00 | 2.32, 0.00 | 4.3 4.4 4.3 | 13.9 |
| 2600 | 2.33, 0.00 | 2.36, 0.00 | 2.32, 0.00 | 4.4 4.5 4.3 | 13.0 |
| 2640 | 2.34, 0.00 | 2.36, 0.00 | 2.33, 0.00 | 4.4 4.5 4.3 | 12.3 |
| 2680 | 2.34, 0.00 | 2.37, 0.00 | 2.33, 0.00 | 4.4 4.5 4.4 | 11.7 |
| 2720 | 2.35, 0.00 | 2.37, 0.00 | 2.34, 0.00 | 4.4 4.5 4.4 | 11.2 |
| 2760 | 2.35, 0.00 | 2.38, 0.00 | 2.34, 0.00 | 4.4 4.5 4.4 | 10.8 |
| 2800 | 2.36, 0.00 | 2.38, 0.00 | 2.34, 0.00 | 4.5 4.6 4.4 | 10.3 |

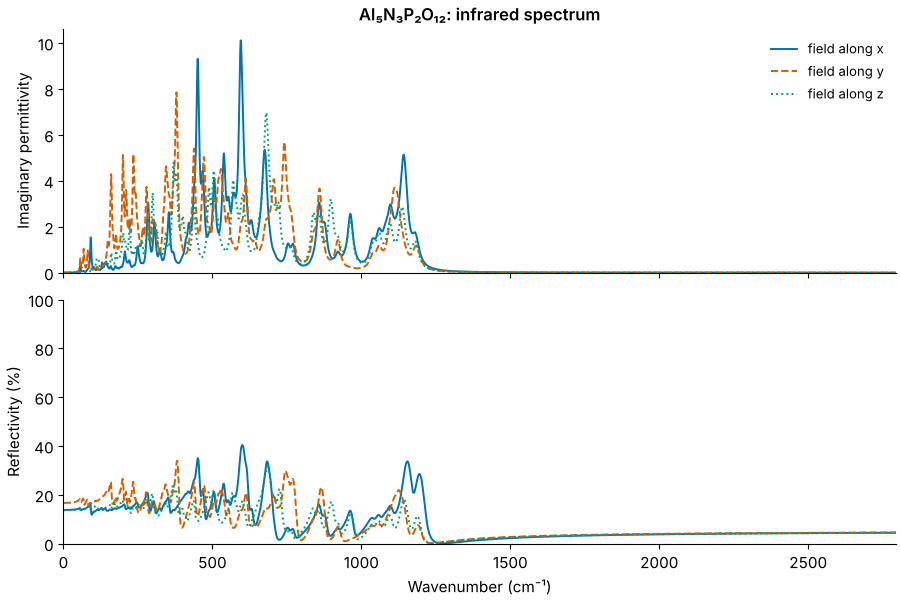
The imaginary permittivity (top) and the reflectivity at normal incidence (bottom) of polymorph S1 of Al5N3P2O12, for light polarised along each Cartesian axis. Each line has an assumed width of 3 cm⁻¹ plus 2% of its frequency.

Without damping, the widest bands of negative permittivity are 1188–1213 cm⁻¹ along x; 861–879 cm⁻¹ along y; 963–976 cm⁻¹ along z. The widest bands were found on a grid that stops at some weak modes' narrow breaks and steps over others; with no break under 0.5 cm⁻¹ ending one, the widest is 1181–1198 cm⁻¹ along z; only bands with an end that moves by over 3% are named, and only for this ordering.

## Error bars

The whole strength is 13708 ± 56 km/mol per formula unit. Worked out again, it changes by 55.4 with the Born charges raised by the program's estimate of their error. With the field's response in HSE06 instead it is 13802 km/mol per formula unit, which the error bar leaves out.

The error bars are numerical, and rounded up. They leave out the functional's own error, which is usually the larger, and all effects of temperature.

## Limits

Widths are assumed. Overtones, combinations, free carriers and the shifts that a powder's grains cause are left out.
